# Infrared spectrum and reflectivity: YbVPSe2NO13, polymorph F3

The nominal charges in YbVPSe2NO13 are Yb +3, V +5, P +5, Se +4, N +5 and O -2.

The state of this polymorph that was run is F3-1.

## The lines

A vibration absorbs infrared light if it moves charge. Its dipole p is the sum over the atoms of the Born charge times the mass-weighted eigenvector over the root of the mass. The modes are from r²SCAN+rVV10 with a Hubbard U of 3.94 eV on Yb and the Born charges from HSE06, both in our DFT code. A line's strength, averaged over directions, is 974.88 |p|² in km/mol of cells, with p in e/√amu. For the strongest, at 900 cm⁻¹ (A), that is 974.88 × 2.19633 = 2141.2 km/mol, or 1070.6 for each of the cell's 2 formula units.

The log of the vibrations tells of the spins and the U.

| cm⁻¹ | µm | Symmetry | Strength (km/mol per formula unit) | Share of all (%) | Share along x, y, z (%) | Kinetic energy and motion |
| --- | --- | --- | --- | --- | --- | --- |
| 46.8 | 213.8 | A | 3.71 | 0.0 | 19 35 46 | O 44%, Se 34% |
| 50.2 | 199.4 | A | 3.15 | 0.0 | 20 74 6 | Se 34%, Yb 30%, O 28% |
| 52.2 | 191.4 | A | 1.18 | 0.0 | 7 85 8 | O 33%, Se 30%, Yb 28% |
| 63.0 | 158.7 | A | 10.8 | 0.1 | 4 59 37 | O 32%, Yb 28%, Se 25% |
| 68.2 | 146.7 | A | 11.6 | 0.1 | 6 53 41 | O 35%, Se 30%, Yb 23% |
| 79.9 | 125.2 | A | 1.38 | 0.0 | 8 21 71 | O 46%, Yb 28% |
| 80.8 | 123.7 | A | 4.68 | 0.0 | 91 9 0 | Yb 38%, O 28%, Se 22% |
| 84.5 | 118.3 | A | 12.5 | 0.1 | 69 4 27 | O 58% |
| 92.1 | 108.6 | A | 5.10 | 0.0 | 14 80 6 | O 47%, Se 26% |
| 98.6 | 101.4 | A | 17.4 | 0.1 | 60 24 16 | O 56%, Se 29% |
| 103.2 | 96.9 | A | 2.29 | 0.0 | 25 26 48 | O 37%, Se 29%, Yb 18% |
| 115.7 | 86.4 | A | 6.63 | 0.0 | 24 76 1 | O 53%, Se 24% |
| 122.1 | 81.9 | A | 17.8 | 0.1 | 47 18 35 | O 68%, Se 16% |
| 122.6 | 81.6 | A | 1.48 | 0.0 | 13 34 53 | O 67%, Se 22% |
| 127.1 | 78.7 | A | 25.2 | 0.2 | 51 44 5 | O 58%, Yb 17% |
| 132.6 | 75.4 | A | 34.3 | 0.2 | 5 86 9 | O 74% |
| 136.7 | 73.2 | A | 11.9 | 0.1 | 30 56 14 | O 57%, Se 20% |
| 139.5 | 71.7 | A | 7.78 | 0.0 | 3 70 27 | O 70% |
| 144.0 | 69.5 | A | 9.77 | 0.1 | 32 40 28 | O 69%, Se 18% |
| 145.9 | 68.5 | A | 62.0 | 0.4 | 52 7 40 | O 62%, Se 20% |
| 149.3 | 67.0 | A | 45.8 | 0.3 | 3 1 96 | O 57%, Se 19% |
| 152.2 | 65.7 | A | 17.4 | 0.1 | 83 0 17 | O 71%, Se 15% |
| 155.3 | 64.4 | A | 124 | 0.7 | 74 17 9 | O 45%, Se 30%, Yb 20% |
| 161.3 | 62.0 | A | 24.2 | 0.1 | 19 68 13 | O 55%, Yb 23% |
| 162.0 | 61.7 | A | 0.837 | 0.0 | 20 51 29 | O 76% |
| 172.7 | 57.9 | A | 46.5 | 0.3 | 44 17 39 | O 62%, Yb 17% |
| 176.5 | 56.6 | A | 40.4 | 0.2 | 73 12 15 | O 66% |
| 177.6 | 56.3 | A | 8.31 | 0.1 | 33 61 5 | O 71% |
| 180.9 | 55.3 | A | 20.4 | 0.1 | 66 4 31 | O 63%, Se 19% |
| 184.2 | 54.3 | A | 68.1 | 0.4 | 25 70 5 | O 70% |
| 196.3 | 50.9 | A | 23.4 | 0.1 | 7 4 89 | O 49%, Se 28%, Yb 19% |
| 199.6 | 50.1 | A | 49.5 | 0.3 | 0 4 96 | O 82% |
| 200.3 | 49.9 | A | 34.6 | 0.2 | 51 39 11 | O 83% |
| 204.7 | 48.9 | A | 12.9 | 0.1 | 99 0 1 | O 75%, Se 16% |
| 211.8 | 47.2 | A | 17.6 | 0.1 | 31 1 68 | O 63%, Se 20% |
| 214.8 | 46.6 | A | 9.28 | 0.1 | 34 55 11 | O 65%, Se 17% |
| 223.4 | 44.8 | A | 53.7 | 0.3 | 71 12 18 | O 80% |
| 225.2 | 44.4 | A | 12.9 | 0.1 | 2 6 93 | O 68%, Se 23% |
| 228.5 | 43.8 | A | 37.4 | 0.2 | 39 13 48 | O 83% |
| 229.6 | 43.5 | A | 17.3 | 0.1 | 1 63 36 | O 87% |
| 238.4 | 41.9 | A | 139 | 0.8 | 81 4 14 | O 70% |
| 245.1 | 40.8 | A | 5.21 | 0.0 | 19 1 81 | O 84% |
| 251.1 | 39.8 | A | 32.0 | 0.2 | 82 0 18 | O 85% |
| 254.4 | 39.3 | A | 283 | 1.7 | 94 5 1 | O 65%, V 18% |
| 260.7 | 38.4 | A | 134 | 0.8 | 1 18 81 | O 73% |
| 270.8 | 36.9 | A | 119 | 0.7 | 46 0 54 | O 72% |
| 275.6 | 36.3 | A | 206 | 1.2 | 98 0 2 | O 79% |
| 282.0 | 35.5 | A | 75.9 | 0.5 | 29 1 70 | O 80% |
| 288.0 | 34.7 | A | 265 | 1.6 | 72 28 1 | O 83% |
| 292.2 | 34.2 | A | 218 | 1.3 | 96 4 0 | O 83% |
| 295.2 | 33.9 | A | 84.4 | 0.5 | 0 39 61 | O 79% |
| 307.9 | 32.5 | A | 302 | 1.8 | 73 9 18 | O 72% |
| 316.4 | 31.6 | A | 130 | 0.8 | 90 7 3 | O 67%, Se 20% |
| 323.9 | 30.9 | A | 132 | 0.8 | 100 0 0 | O 75% |
| 336.8 | 29.7 | A | 167 | 1.0 | 72 3 24 | O 71%, V 22% |
| 341.9 | 29.3 | A | 39.8 | 0.2 | 0 96 4 | O 68%, V 20% |
| 344.6 | 29.0 | A | 390 | 2.4 | 96 1 3 | O 75%, V 17% |
| 356.1 | 28.1 | A | 23.4 | 0.1 | 27 60 13 | O 82% |
| 365.1 | 27.4 | A | 32.5 | 0.2 | 2 42 56 | O 88% |
| 381.5 | 26.2 | A | 185 | 1.1 | 20 3 77 | O 72%, V 17% |
| 387.1 | 25.8 | A | 126 | 0.8 | 97 1 2 | O 83% |
| 397.1 | 25.2 | A | 52.2 | 0.3 | 74 25 0 | O 87% |
| 416.6 | 24.0 | A | 142 | 0.9 | 2 30 68 | O 88% |
| 426.8 | 23.4 | A | 82.2 | 0.5 | 0 26 74 | O 73%, V 17% |
| 429.8 | 23.3 | A | 193 | 1.2 | 90 2 8 | O 91% |
| 436.6 | 22.9 | A | 105 | 0.6 | 13 79 8 | O 64%, V 27% |
| 443.7 | 22.5 | A | 129 | 0.8 | 0 93 6 | O 89% |
| 453.9 | 22.0 | A | 326 | 2.0 | 75 19 6 | O 68%, V 17% |
| 467.2 | 21.4 | A | 11.7 | 0.1 | 43 21 36 | O 90% |
| 467.6 | 21.4 | A | 246 | 1.5 | 64 35 1 | O 94% |
| 472.5 | 21.2 | A | 179 | 1.1 | 92 3 5 | O 94% |
| 492.2 | 20.3 | A | 58.8 | 0.4 | 18 8 74 | O 79% |
| 537.0 | 18.6 | A | 75.5 | 0.5 | 16 0 84 | O 65%, P 33% |
| 537.9 | 18.6 | A | 21.6 | 0.1 | 0 40 60 | O 69%, P 26% |
| 569.0 | 17.6 | A | 53.3 | 0.3 | 4 7 89 | O 75% |
| 579.1 | 17.3 | A | 167 | 1.0 | 16 84 0 | O 80% |
| 591.0 | 16.9 | A | 25.1 | 0.2 | 51 30 19 | O 68%, P 26% |
| 603.9 | 16.6 | A | 333 | 2.0 | 40 1 59 | O 77% |
| 612.6 | 16.3 | A | 321 | 1.9 | 76 18 5 | O 74% |
| 629.2 | 15.9 | A | 197 | 1.2 | 34 64 3 | O 64%, P 27% |
| 636.5 | 15.7 | A | 36.9 | 0.2 | 52 16 32 | O 65%, P 23% |
| 690.8 | 14.5 | A | 611 | 3.7 | 94 0 6 | O 80%, Se 15% |
| 724.2 | 13.8 | A | 5.86 | 0.0 | 6 45 49 | O 94%; bends NO₃ groups |
| 724.6 | 13.8 | A | 0.784 | 0.0 | 10 17 74 | O 95%; bends NO₃ groups |
| 754.3 | 13.3 | A | 29.8 | 0.2 | 57 6 37 | O 92%; bends NO₃ groups |
| 760.8 | 13.1 | A | 10.9 | 0.1 | 86 8 5 | O 90%; bends NO₃ groups |
| 768.9 | 13.0 | A | 330 | 2.0 | 36 8 55 | O 82%, Se 16% |
| 772.1 | 13.0 | A | 885 | 5.3 | 9 24 67 | O 85% |
| 787.3 | 12.7 | A | 138 | 0.8 | 0 39 60 | O 81%, Se 17% |
| 803.3 | 12.4 | A | 13.7 | 0.1 | 22 13 65 | N 74%, O 26%; bends NO₃ groups |
| 804.5 | 12.4 | A | 7.31 | 0.0 | 8 11 81 | N 74%, O 25%; bends NO₃ groups |
| 867.5 | 11.5 | A | 194 | 1.2 | 0 78 22 | O 89% |
| 883.7 | 11.3 | A | 664 | 4.0 | 3 30 67 | O 84% |
| 900.0 | 11.1 | A | 1071 | 6.5 | 93 5 2 | O 71%, P 27%; stretches P–O |
| 906.1 | 11.0 | A | 97.3 | 0.6 | 1 82 17 | O 79% |
| 923.4 | 10.8 | A | 376 | 2.3 | 26 45 28 | O 86% |
| 943.6 | 10.6 | A | 558 | 3.4 | 16 15 69 | O 79%; stretches P–O |
| 951.4 | 10.5 | A | 596 | 3.6 | 80 5 15 | O 64%, P 31%; stretches P–O |
| 964.6 | 10.4 | A | 320 | 1.9 | 91 7 2 | O 78%; stretches V–O |
| 1026.8 | 9.7 | A | 356 | 2.2 | 0 89 10 | O 81%; stretches V–O and P–O |
| 1043.0 | 9.6 | A | 359 | 2.2 | 13 33 54 | O 86%; stretches V–O |
| 1056.9 | 9.5 | A | 215 | 1.3 | 4 0 96 | O 85%; stretches P–O and V–O |
| 1070.9 | 9.3 | A | 11.0 | 0.1 | 16 50 34 | O 98%; stretches N–O symmetrically |
| 1076.3 | 9.3 | A | 17.6 | 0.1 | 4 96 0 | O 97%; stretches N–O symmetrically |
| 1108.4 | 9.0 | A | 257 | 1.5 | 15 61 24 | O 74%, P 24%; stretches P–O |
| 1142.3 | 8.8 | A | 722 | 4.4 | 2 63 34 | O 61%, P 38%; stretches P–O |
| 1178.1 | 8.5 | A | 357 | 2.2 | 6 47 47 | O 63%, P 35%; stretches P–O |
| 1368.9 | 7.3 | A | 452 | 2.7 | 12 68 20 | N 70%, O 30%; stretches N–O out of phase |
| 1383.4 | 7.2 | A | 182 | 1.1 | 15 82 2 | N 67%, O 32%; stretches N–O out of phase |
| 1480.9 | 6.8 | A | 389 | 2.3 | 83 16 1 | N 70%, O 30%; stretches N–O out of phase |
| 1493.4 | 6.7 | A | 586 | 3.5 | 98 1 1 | N 71%, O 29%; stretches N–O out of phase |

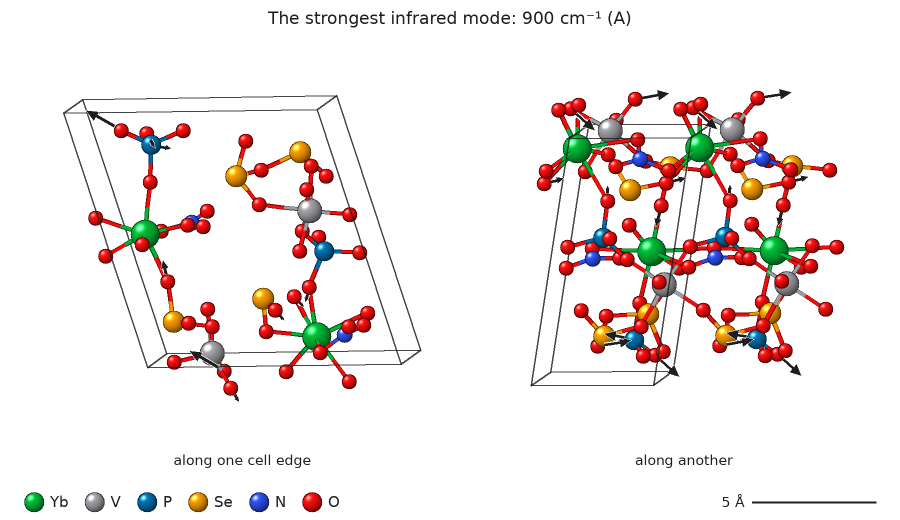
The strongest infrared mode of polymorph F3 of YbVPSe2NO13, at 900 cm⁻¹ (A). Its kinetic energy and motion: O 71%, P 27%; stretches P–O. The arrows give the atoms' displacements, much enlarged and seen along two edges of the cell. Those under 15% of the largest are left out.

## The spectrum

A line's oscillator tensor is S(αβ) = 4π(e²/4πε₀) p(α) p(β)/V, with e²/4πε₀ = 14.400 eV Å and V = 514.71 Å³, times 521.47² to put it in cm⁻². With ε∞, from the permittivity's run, in the last row:

| cm⁻¹ | S xx | yy | zz | yz | xz | xy |
| --- | --- | --- | --- | --- | --- | --- |
| 46.8 | 139 | 252 | 336 | 291 | -216 | -187 |
| 50.2 | 121 | 458 | 40 | -135 | 69 | -235 |
| 52.2 | 16 | 198 | 18 | 59 | -17 | -57 |
| 63.0 | 86 | 1239 | 791 | 990 | -260 | -326 |
| 68.2 | 133 | 1198 | 938 | 1060 | -354 | -400 |
| 79.9 | 22 | 55 | 193 | 103 | 65 | 35 |
| 80.8 | 835 | 80 | 2 | 12 | -39 | -258 |
| 84.5 | 1707 | 90 | 662 | 244 | 1063 | 392 |
| 92.1 | 143 | 800 | 58 | -215 | 91 | -338 |
| 98.6 | 2036 | 832 | 541 | 671 | -1049 | -1301 |
| 103.2 | 114 | 118 | 217 | -160 | -157 | 116 |
| 115.7 | 312 | 982 | 7 | 81 | 46 | 553 |
| 122.1 | 1635 | 633 | 1221 | 879 | -1413 | -1017 |
| 122.6 | 39 | 98 | 154 | 123 | -77 | -62 |
| 127.1 | 2529 | 2167 | 249 | 734 | -793 | -2341 |
| 132.6 | 360 | 5793 | 580 | -1834 | 457 | -1444 |
| 136.7 | 702 | 1317 | 316 | -645 | -471 | 962 |
| 139.5 | 48 | 1067 | 411 | 662 | -140 | -226 |
| 144.0 | 620 | 769 | 528 | -637 | 572 | -690 |
| 145.9 | 6354 | 888 | 4924 | -2091 | 5593 | -2376 |
| 149.3 | 280 | 110 | 8595 | 974 | 1550 | 176 |
| 152.2 | 2818 | 6 | 588 | -58 | 1288 | -126 |
| 155.3 | 17952 | 4082 | 2205 | -3000 | -6292 | 8560 |
| 161.3 | 908 | 3207 | 629 | 1421 | -756 | -1707 |
| 162.0 | 33 | 84 | 47 | -63 | 40 | -53 |
| 172.7 | 3970 | 1559 | 3598 | -2368 | 3779 | -2488 |
| 176.5 | 5805 | 957 | 1167 | -1057 | 2603 | -2357 |
| 177.6 | 542 | 1001 | 87 | 295 | 217 | 736 |
| 180.9 | 2639 | 145 | 1224 | 422 | 1797 | 619 |
| 184.2 | 3400 | 9302 | 651 | -2461 | 1488 | -5624 |
| 196.3 | 343 | 173 | 4076 | -841 | -1182 | 244 |
| 199.6 | 31 | 404 | 9270 | -1936 | 535 | -112 |
| 200.3 | 3437 | 2631 | 712 | 1369 | -1564 | -3007 |
| 204.7 | 2512 | 1 | 21 | -6 | -228 | 61 |
| 211.8 | 1063 | 46 | 2340 | -330 | 1577 | -222 |
| 214.8 | 615 | 999 | 205 | 453 | 355 | 784 |
| 223.4 | 7444 | 1232 | 1856 | -1512 | -3717 | 3029 |
| 225.2 | 45 | 142 | 2336 | -575 | 324 | -80 |
| 228.5 | 2870 | 968 | 3496 | -1839 | 3168 | -1667 |
| 229.6 | 38 | 2144 | 1221 | 1618 | -214 | -284 |
| 238.4 | 22205 | 1188 | 3952 | -2167 | -9368 | 5136 |
| 245.1 | 192 | 7 | 822 | -75 | -398 | 36 |
| 251.1 | 5134 | 0 | 1135 | 6 | -2414 | -13 |
| 254.4 | 52066 | 2736 | 770 | -1452 | -6334 | 11935 |
| 260.7 | 230 | 4631 | 21337 | 9941 | 2216 | 1033 |
| 270.8 | 10742 | 0 | 12510 | -28 | -11592 | 26 |
| 275.6 | 39548 | 112 | 675 | 275 | -5168 | -2103 |
| 282.0 | 4323 | 127 | 10427 | 1152 | -6714 | -742 |
| 288.0 | 37209 | 14400 | 344 | 2226 | -3578 | -23147 |
| 292.2 | 40897 | 1855 | 58 | -327 | 1535 | -8709 |
| 295.2 | 27 | 6505 | 10025 | 8075 | 517 | 417 |
| 307.9 | 43268 | 5407 | 10635 | 7583 | 21451 | 15296 |
| 316.4 | 22843 | 1783 | 843 | -1226 | 4387 | -6382 |
| 323.9 | 25915 | 1 | 11 | 3 | 537 | 158 |
| 336.8 | 23622 | 1091 | 7975 | -2950 | -13725 | 5076 |
| 341.9 | 14 | 7474 | 322 | 1552 | 66 | 318 |
| 344.6 | 73599 | 787 | 2092 | 1283 | -12408 | -7611 |
| 356.1 | 1239 | 2742 | 614 | -1298 | 873 | -1843 |
| 365.1 | 120 | 2666 | 3585 | -3092 | -657 | 567 |
| 381.5 | 7087 | 1096 | 28122 | -5551 | -14117 | 2787 |
| 387.1 | 24044 | 191 | 427 | -286 | 3203 | -2144 |
| 397.1 | 7602 | 2595 | 37 | -310 | 531 | -4441 |
| 416.6 | 450 | 8418 | 18911 | -12617 | 2919 | -1947 |
| 426.8 | 3 | 4269 | 11851 | 7113 | 182 | 109 |
| 429.8 | 34117 | 675 | 3102 | 1447 | 10287 | 4799 |
| 436.6 | 2709 | 16293 | 1573 | -5063 | 2064 | -6643 |
| 443.7 | 22 | 23617 | 1635 | -6214 | 191 | -725 |
| 453.9 | 48076 | 12129 | 3823 | -6810 | 13557 | -24148 |
| 467.2 | 977 | 481 | 831 | -632 | -901 | 685 |
| 467.6 | 30977 | 16773 | 501 | -2900 | 3941 | -22794 |
| 472.5 | 32442 | 915 | 1766 | -1271 | -7570 | 5448 |
| 492.2 | 2102 | 880 | 8551 | -2743 | -4240 | 1360 |
| 537.0 | 2323 | 18 | 12474 | -474 | 5383 | -204 |
| 537.9 | 6 | 1708 | 2529 | 2078 | 125 | 103 |
| 569.0 | 468 | 731 | 9264 | 2603 | 2082 | 585 |
| 579.1 | 5195 | 27355 | 112 | 1749 | -762 | -11921 |
| 591.0 | 2518 | 1476 | 919 | 1165 | -1522 | -1928 |
| 603.9 | 26160 | 835 | 38232 | 5651 | 31625 | 4675 |
| 612.6 | 47972 | 11604 | 3371 | -6254 | 12716 | -23593 |
| 629.2 | 12978 | 24534 | 1084 | -5157 | -3751 | 17844 |
| 636.5 | 3742 | 1185 | 2302 | 1652 | -2935 | -2106 |
| 690.8 | 112406 | 10 | 7353 | -267 | 28749 | -1045 |
| 724.2 | 64 | 516 | 568 | 542 | 191 | 182 |
| 724.6 | 15 | 26 | 113 | -54 | -41 | 20 |
| 754.3 | 3345 | 348 | 2158 | -867 | 2687 | -1080 |
| 760.8 | 1846 | 179 | 114 | -143 | 459 | -575 |
| 768.9 | 23538 | 5360 | 35870 | 13867 | 29057 | 11233 |
| 772.1 | 16338 | 40849 | 116396 | -68954 | -43608 | 25834 |
| 787.3 | 49 | 10675 | 16323 | -13200 | 890 | -720 |
| 803.3 | 597 | 338 | 1743 | -767 | 1020 | -449 |
| 804.5 | 114 | 162 | 1158 | -433 | -364 | 136 |
| 867.5 | 15 | 29599 | 8529 | 15889 | -353 | -658 |
| 883.7 | 3578 | 38963 | 87655 | -58441 | -17710 | 11808 |
| 900.0 | 194849 | 10208 | 4913 | -7082 | 30939 | -44599 |
| 906.1 | 179 | 15632 | 3272 | 7152 | -766 | -1675 |
| 923.4 | 19454 | 33472 | 20886 | -26440 | -20157 | 25518 |
| 943.6 | 17045 | 16569 | 75808 | 35441 | -35947 | -16805 |
| 951.4 | 93847 | 5724 | 17344 | 9963 | 40345 | 23176 |
| 964.6 | 57373 | 4102 | 1245 | 2260 | -8451 | -15341 |
| 1026.8 | 295 | 62517 | 7069 | -21023 | 1444 | -4293 |
| 1043.0 | 9266 | 22878 | 38184 | 29556 | -18810 | -14560 |
| 1056.9 | 1837 | 47 | 40287 | -1371 | -8604 | 293 |
| 1070.9 | 340 | 1088 | 734 | 894 | -500 | -609 |
| 1076.3 | 133 | 3297 | 15 | -225 | -45 | 663 |
| 1108.4 | 7613 | 30811 | 11910 | -19156 | -9522 | 15315 |
| 1142.3 | 3209 | 89711 | 48609 | 66036 | 12489 | 16966 |
| 1178.1 | 4308 | 33122 | 32604 | -32862 | -11851 | 11945 |
| 1368.9 | 10358 | 60069 | 18144 | 33013 | 13709 | 24943 |
| 1383.4 | 5533 | 29413 | 834 | 4952 | -2148 | -12757 |
| 1480.9 | 63677 | 12004 | 599 | 2681 | -6175 | -27647 |
| 1493.4 | 112525 | 1448 | 1022 | -1216 | -10724 | 12764 |
| ε∞ | 3.640 | 3.101 | 3.001 | -0.063 | 0.019 | -0.095 |

Each line is a damped oscillator, which adds S/(ω₀² − ω² − iγω) to ε∞. A harmonic calculation gives no γ, so for drawing and tabulating the curves it is set to 3 cm⁻¹ plus 2% of ω₀, which is a setting and not a result. The peaks' heights rest on that, and their areas don't. With the complex index N = √ε, the reflectivity at normal incidence is |(N − 1)/(N + 1)|² and the absorption coefficient is 4πω Im N, with ω in cm⁻¹. Where a line is strong enough for its longitudinal frequency to lie well above it compared with the damping, the real part of the permittivity along its polarisation is negative over much of the range between the two, so light of that polarisation is strongly reflected there (a reststrahlen band), with a peak reflectivity that depends on the assumed damping. The permittivity has off-diagonal entries, which mix the polarisations, so these curves from its diagonal are approximate.

| cm⁻¹ | ε xx (real, imaginary) | ε yy (real, imaginary) | ε zz (real, imaginary) | Reflectivity along x, y, z (%) | Mean absorption (cm⁻¹) |
| --- | --- | --- | --- | --- | --- |
| 20 | 13.90, 0.04 | 7.90, 0.05 | 8.19, 0.03 | 33.3 22.6 23.2 | 1.63 |
| 40 | 14.48, 0.17 | 8.95, 0.31 | 8.91, 0.23 | 34.1 24.9 24.8 | 18.7 |
| 60 | 14.88, 0.36 | 9.87, 2.08 | 10.02, 1.33 | 34.6 27.4 27.3 | 147 |
| 80 | 17.43, 3.24 | 6.76, 0.80 | 7.99, 1.15 | 38.1 19.9 23.1 | 249 |
| 100 | 13.03, 3.69 | 6.58, 1.80 | 7.78, 1.24 | 33.2 20.3 22.7 | 450 |
| 120 | 18.12, 2.81 | 9.49, 2.17 | 10.31, 1.74 | 38.7 26.8 28.0 | 477 |
| 140 | 20.29, 3.71 | 3.88, 4.05 | 12.79, 3.40 | 41.0 20.5 32.7 | 1062 |
| 160 | 5.00, 7.95 | 4.68, 4.63 | 3.84, 2.76 | 31.9 23.0 16.1 | 2094 |
| 180 | 9.67, 7.30 | 6.45, 4.59 | 5.85, 2.92 | 33.0 24.9 20.5 | 1922 |
| 200 | 13.99, 4.44 | 3.11, 2.82 | 4.19, 9.04 | 34.9 15.3 34.7 | 2533 |
| 220 | 18.95, 4.62 | 4.68, 1.23 | 6.84, 2.48 | 40.1 14.5 21.8 | 1175 |
| 240 | 16.14, 13.79 | 4.21, 1.17 | 5.49, 3.24 | 44.0 12.9 20.5 | 2556 |
| 260 | 5.55, 12.56 | 4.77, 2.92 | 7.80, 11.25 | 40.7 18.3 38.3 | 4771 |
| 280 | 9.26, 17.36 | 7.14, 1.95 | 2.98, 5.69 | 46.2 21.8 26.3 | 4640 |
| 300 | 1.86, 11.87 | 1.82, 2.68 | 1.59, 3.40 | 42.4 14.3 18.5 | 5197 |
| 320 | -0.04, 14.35 | 2.73, 1.07 | 1.86, 1.27 | 48.3 7.8 6.3 | 4617 |
| 340 | 3.76, 18.66 | 4.41, 2.64 | 2.57, 2.56 | 49.6 16.8 13.6 | 5830 |
| 360 | -6.37, 3.64 | 3.46, 1.23 | 4.52, 1.37 | 71.4 10.6 14.2 | 4918 |
| 380 | 2.15, 5.00 | 4.25, 0.70 | 5.09, 6.91 | 24.6 12.4 29.4 | 4414 |
| 400 | -1.25, 3.25 | 5.01, 1.03 | 3.00, 1.25 | 36.0 15.2 9.2 | 3551 |
| 420 | 4.61, 2.92 | 5.63, 2.54 | 2.31, 4.40 | 18.0 19.3 22.0 | 4093 |
| 440 | 2.47, 4.25 | 4.68, 6.47 | 1.24, 1.50 | 21.3 28.2 7.7 | 5501 |
| 460 | 0.47, 8.19 | 1.46, 3.16 | 2.15, 0.88 | 37.7 17.5 5.3 | 6295 |
| 480 | -5.46, 4.16 | 0.71, 1.06 | 2.98, 0.70 | 64.9 6.7 7.8 | 6467 |
| 500 | -1.32, 0.99 | 2.12, 0.38 | 2.57, 0.78 | 53.0 3.8 6.4 | 3327 |
| 520 | 0.78, 0.53 | 2.97, 0.25 | 3.77, 0.51 | 2.3 7.1 10.5 | 1069 |
| 540 | 1.92, 0.67 | 3.48, 0.46 | 2.96, 1.95 | 3.8 9.4 11.5 | 2045 |
| 560 | 3.24, 0.57 | 4.40, 0.61 | 3.94, 0.84 | 8.6 12.8 11.5 | 1201 |
| 580 | 4.48, 1.48 | 3.30, 3.47 | 3.92, 0.92 | 14.3 18.0 11.5 | 3497 |
| 600 | 6.33, 4.17 | 3.30, 1.06 | 4.99, 3.67 | 23.9 9.7 20.7 | 4661 |
| 620 | 0.40, 4.05 | 3.35, 1.89 | 1.82, 1.16 | 25.8 12.2 5.6 | 5878 |
| 640 | 1.42, 1.63 | 1.50, 1.15 | 2.73, 0.57 | 8.3 5.2 6.6 | 3274 |
| 660 | 3.72, 1.08 | 2.49, 0.29 | 3.47, 0.29 | 11.1 5.2 9.2 | 1241 |
| 680 | 6.77, 3.92 | 3.02, 0.18 | 4.16, 0.47 | 24.0 7.3 11.9 | 2538 |
| 700 | -2.14, 4.62 | 3.41, 0.17 | 4.11, 0.58 | 43.0 8.9 11.8 | 6120 |
| 720 | 0.68, 1.00 | 3.81, 0.24 | 5.02, 0.54 | 6.4 10.5 14.8 | 2103 |
| 740 | 2.35, 0.75 | 4.33, 0.38 | 6.37, 1.06 | 5.5 12.4 19.1 | 1683 |
| 760 | 3.48, 1.89 | 5.29, 1.45 | 8.91, 4.68 | 12.5 16.6 28.5 | 4973 |
| 780 | 1.30, 1.64 | 2.44, 2.37 | -1.11, 6.59 | 8.6 12.6 39.4 | 10776 |
| 800 | 2.49, 0.56 | 2.65, 0.73 | 0.28, 1.72 | 5.6 6.6 15.4 | 4210 |
| 820 | 3.38, 0.43 | 3.47, 0.39 | 1.90, 0.73 | 8.9 9.2 4.0 | 1663 |
| 840 | 4.30, 0.53 | 4.24, 0.51 | 3.16, 0.66 | 12.4 12.2 8.4 | 1533 |
| 860 | 5.56, 0.92 | 5.19, 1.67 | 4.54, 1.38 | 16.7 16.6 14.3 | 3161 |
| 880 | 7.77, 2.72 | 3.99, 3.00 | 4.44, 4.85 | 24.0 17.1 23.5 | 8187 |
| 900 | 3.97, 10.93 | 3.01, 2.35 | 1.46, 2.35 | 38.7 13.2 12.9 | 12816 |
| 920 | 0.70, 3.97 | 2.77, 2.44 | 2.89, 2.30 | 24.1 13.2 12.8 | 10025 |
| 940 | 2.97, 4.38 | 2.21, 1.70 | 2.66, 4.34 | 21.5 9.0 21.5 | 10700 |
| 960 | -1.06, 5.75 | 2.12, 0.96 | -0.28, 1.99 | 37.7 5.5 23.6 | 13072 |
| 980 | -1.80, 1.82 | 2.75, 0.53 | 0.97, 0.69 | 48.6 6.6 2.6 | 8081 |
| 1000 | -0.26, 0.69 | 3.58, 0.69 | 1.89, 0.52 | 28.2 10.0 3.2 | 4504 |
| 1020 | 0.64, 0.45 | 4.19, 2.31 | 2.72, 0.90 | 2.8 15.4 7.3 | 4637 |
| 1040 | 1.11, 0.62 | 1.91, 2.19 | 2.78, 2.28 | 2.0 11.4 12.5 | 7096 |
| 1060 | 1.19, 0.38 | 2.06, 0.87 | 0.91, 2.19 | 0.9 4.9 13.7 | 5888 |
| 1080 | 1.55, 0.24 | 2.75, 0.72 | 1.22, 0.74 | 1.4 6.9 2.7 | 2856 |
| 1100 | 1.85, 0.33 | 3.42, 1.23 | 1.95, 0.71 | 2.6 10.5 4.0 | 3219 |
| 1120 | 1.82, 0.28 | 3.11, 1.52 | 2.15, 0.84 | 2.4 10.3 5.1 | 3771 |
| 1140 | 2.02, 0.24 | 2.73, 3.30 | 2.08, 1.87 | 3.2 17.0 9.7 | 7460 |
| 1160 | 2.14, 0.17 | 1.19, 1.55 | 1.39, 1.03 | 3.6 8.2 4.5 | 5290 |
| 1180 | 2.22, 0.22 | 1.21, 1.44 | 1.17, 1.26 | 4.0 7.4 6.2 | 5818 |
| 1200 | 2.31, 0.10 | 1.31, 0.50 | 1.13, 0.41 | 4.3 1.5 1.0 | 2211 |
| 1220 | 2.45, 0.07 | 1.74, 0.24 | 1.47, 0.19 | 4.9 2.1 1.1 | 979 |
| 1240 | 2.57, 0.06 | 2.02, 0.16 | 1.69, 0.12 | 5.4 3.1 1.7 | 629 |
| 1260 | 2.68, 0.06 | 2.24, 0.13 | 1.84, 0.09 | 5.8 4.0 2.3 | 495 |
| 1280 | 2.78, 0.06 | 2.42, 0.13 | 1.97, 0.07 | 6.3 4.8 2.8 | 453 |
| 1300 | 2.89, 0.07 | 2.61, 0.14 | 2.08, 0.07 | 6.7 5.6 3.3 | 484 |
| 1320 | 3.01, 0.09 | 2.83, 0.21 | 2.19, 0.08 | 7.2 6.6 3.7 | 632 |
| 1340 | 3.15, 0.13 | 3.15, 0.43 | 2.31, 0.13 | 7.8 8.0 4.3 | 1130 |
| 1360 | 3.28, 0.30 | 3.34, 1.32 | 2.37, 0.36 | 8.4 10.5 4.8 | 3164 |
| 1380 | 3.14, 0.39 | 1.91, 1.63 | 2.02, 0.33 | 8.0 8.3 3.3 | 4464 |
| 1400 | 3.22, 0.24 | 1.59, 0.63 | 2.09, 0.12 | 8.2 2.7 3.3 | 2069 |
| 1420 | 3.48, 0.25 | 1.92, 0.26 | 2.18, 0.06 | 9.2 2.8 3.7 | 1076 |
| 1440 | 3.83, 0.41 | 2.15, 0.16 | 2.25, 0.04 | 10.6 3.6 4.0 | 1059 |
| 1460 | 4.33, 0.97 | 2.32, 0.18 | 2.31, 0.04 | 13.0 4.4 4.2 | 1862 |
| 1480 | 4.01, 2.72 | 2.31, 0.32 | 2.34, 0.05 | 16.3 4.5 4.4 | 4761 |
| 1500 | 1.40, 2.54 | 2.22, 0.17 | 2.35, 0.04 | 14.1 3.9 4.4 | 5888 |
| 1520 | 1.40, 0.84 | 2.31, 0.08 | 2.38, 0.02 | 3.3 4.3 4.6 | 2392 |
| 1540 | 1.86, 0.36 | 2.38, 0.05 | 2.42, 0.02 | 2.7 4.6 4.7 | 986 |
| 1560 | 2.15, 0.20 | 2.44, 0.04 | 2.44, 0.01 | 3.7 4.8 4.8 | 545 |
| 1580 | 2.34, 0.13 | 2.48, 0.03 | 2.47, 0.01 | 4.4 5.0 4.9 | 358 |
| 1600 | 2.47, 0.09 | 2.52, 0.02 | 2.49, 0.01 | 5.0 5.2 5.0 | 261 |
| 1620 | 2.57, 0.07 | 2.55, 0.02 | 2.51, 0.01 | 5.4 5.3 5.1 | 203 |
| 1640 | 2.65, 0.05 | 2.58, 0.02 | 2.53, 0.01 | 5.7 5.4 5.2 | 165 |
| 1660 | 2.71, 0.04 | 2.61, 0.02 | 2.55, 0.01 | 6.0 5.5 5.3 | 139 |
| 1680 | 2.76, 0.03 | 2.63, 0.01 | 2.56, 0.01 | 6.2 5.6 5.3 | 120 |
| 1700 | 2.81, 0.03 | 2.65, 0.01 | 2.58, 0.01 | 6.4 5.7 5.4 | 105 |
| 1720 | 2.85, 0.02 | 2.67, 0.01 | 2.59, 0.01 | 6.6 5.8 5.5 | 93.6 |
| 1740 | 2.89, 0.02 | 2.69, 0.01 | 2.60, 0.01 | 6.7 5.9 5.5 | 84.4 |

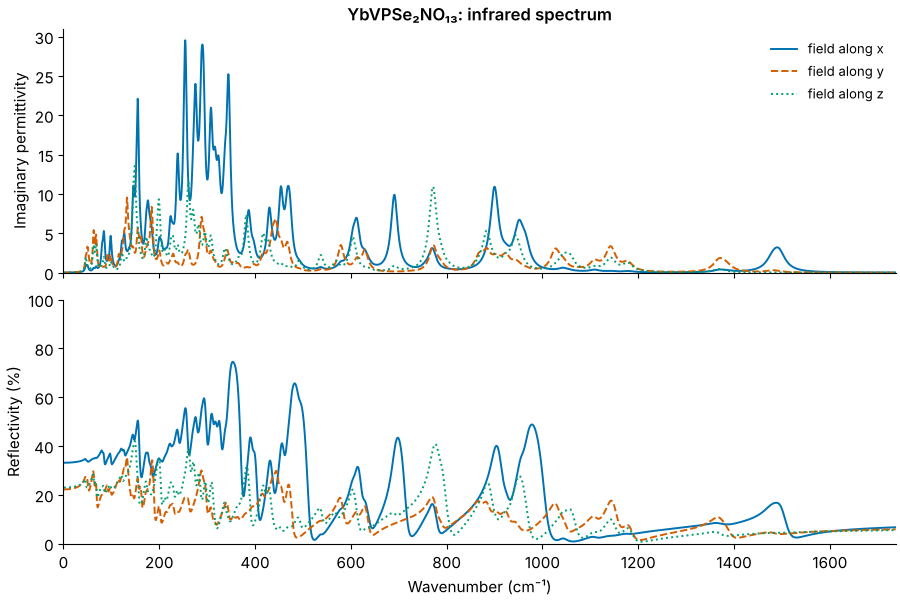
The imaginary permittivity (top) and the reflectivity at normal incidence (bottom) of polymorph F3 of YbVPSe2NO13, for light polarised along each Cartesian axis. Each line has an assumed width of 3 cm⁻¹ plus 2% of its frequency.

Without damping, the widest bands of negative permittivity are 965–1006 cm⁻¹ along x; 1143–1156 cm⁻¹ along y; 772–784 cm⁻¹ along z.

## Error bars

The whole strength is 16570 ± 7 km/mol per formula unit. Worked out again, it changes by 6.1 with the field's response from the other k-mesh.

The error bars are numerical, and rounded up. They leave out the functional's own error, which is usually the larger, and all effects of temperature.

## Limits

Widths are assumed. Overtones, combinations, free carriers and the shifts that a powder's grains cause are left out.
